# Inelastic neutron scattering: ScTl8FeBr12Cl2, polymorph F1

The nominal charges in ScTl8FeBr12Cl2 are Sc +3, Tl +1, Fe +3, Br -1 and Cl -1.

The phonons here are calculated in the learned interatomic potential that was used for the structure search.

A neutron that creates a phonon loses that phonon's energy, so the scattering at each momentum transfer Q maps the spectrum. For one mode of angular frequency ω and eigenvector e, the strength is |Σ b·exp(−Q·U·Q/2)·(Q·e)/√m|²·(n + 1)·ħ/(2ω). Σ runs over the primitive cell's N atoms, b is the natural element's coherent scattering length in pymatgen's table, U the atom's mean square displacement, m its mass and n the mode's occupation. The dynamical matrix is taken at Q with the atoms' positions in its phases, so e already holds the phase factor through which the atoms interfere. S(Q, E) is the sum of the strengths in an energy bin, averaged over the directions of Q, and divided by N and by the bin's width. Modes under 0.1 THz are left out.

Polymorph F1 is an ensemble of orderings. This covers ordering F1-131 (P1, 48 atoms), ordering F1-833 (P1, 48 atoms) and ordering F1-1 (P2_1, 48 atoms), which stand for 50%, 26% and 21% of its weight at 300 K, each for itself and for any uncalculated orderings that are assigned to it.

## Ordering F1-131

The phonons are the learned potential's, from a supercell of 1344 atoms. In each of 40 shells of Q, 0.25 1/Å thick, 100 vectors were drawn at random. The table gives S(Q, E) in thousandths of fm² per meV and atom, averaged over ranges of Q in 1/Å. Empty rows are skipped. Below the optical modes the scattering comes from few of the vectors, and is the least sure. Warming fills the low modes, but its thermal factor also weakens every one-phonon line, so the warm spectrum can lie under the cold one at high energies.

| Energy (meV) | 20 K, Q 0 to 2 | 20 K, Q 2 to 4 | 20 K, Q 4 to 6 | 20 K, Q 6 to 8 | 20 K, Q 8 to 10 | 300 K, Q 2 to 10 |
| --- | --- | --- | --- | --- | --- | --- |
| 0.0 to 1.0 | 7.0 | 47.7 | 170.2 | 276.8 | 334.5 | 623.2 |
| 1.0 to 2.0 | 14.7 | 193.7 | 489.8 | 849.8 | 1244.9 | 1585.7 |
| 2.0 to 3.1 | 23.3 | 264.6 | 648.5 | 1151.1 | 1643.9 | 1767.6 |
| 3.1 to 4.1 | 30.8 | 270.9 | 679.5 | 1190.7 | 1741.2 | 1457.5 |
| 4.1 to 5.1 | 19.7 | 182.1 | 464.0 | 829.8 | 1210.0 | 872.8 |
| 5.1 to 6.1 | 13.8 | 103.4 | 263.0 | 483.1 | 678.0 | 446.9 |
| 6.1 to 7.1 | 17.5 | 127.6 | 300.2 | 533.9 | 813.6 | 497.2 |
| 7.1 to 8.2 | 14.0 | 99.7 | 240.9 | 416.9 | 601.8 | 370.4 |
| 8.2 to 9.2 | 11.8 | 89.1 | 214.8 | 364.7 | 530.5 | 305.9 |
| 9.2 to 10.2 | 9.2 | 71.9 | 179.0 | 295.9 | 446.4 | 226.0 |
| 10.2 to 11.2 | 9.2 | 67.6 | 168.5 | 304.3 | 426.0 | 201.9 |
| 11.2 to 12.3 | 7.3 | 54.3 | 132.9 | 235.2 | 326.4 | 153.3 |
| 12.3 to 13.3 | 6.4 | 46.1 | 118.9 | 214.2 | 314.7 | 133.9 |
| 13.3 to 14.3 | 7.4 | 59.9 | 153.2 | 267.8 | 399.4 | 165.5 |
| 14.3 to 15.3 | 4.3 | 37.3 | 95.1 | 166.6 | 247.9 | 103.0 |
| 15.3 to 16.3 | 4.6 | 33.4 | 84.9 | 145.1 | 211.2 | 81.5 |
| 16.3 to 17.4 | 3.2 | 21.0 | 51.4 | 98.2 | 146.1 | 53.0 |
| 17.4 to 18.4 | 3.4 | 26.1 | 67.5 | 110.3 | 165.6 | 59.6 |
| 18.4 to 19.4 | 4.2 | 31.9 | 77.0 | 137.0 | 183.3 | 65.6 |
| 19.4 to 20.4 | 2.1 | 16.6 | 39.4 | 69.7 | 93.6 | 32.7 |
| 20.4 to 21.4 | 1.4 | 6.9 | 20.2 | 34.8 | 55.4 | 18.6 |
| 21.4 to 22.5 | 2.8 | 12.8 | 35.4 | 67.4 | 99.6 | 34.6 |
| 22.5 to 23.5 | 0.9 | 3.9 | 11.3 | 22.6 | 32.8 | 11.0 |
| 23.5 to 24.5 | 1.4 | 5.1 | 15.9 | 28.8 | 43.9 | 14.8 |
| 24.5 to 25.5 | 2.7 | 13.5 | 35.6 | 62.9 | 100.3 | 32.6 |
| 25.5 to 26.5 | 2.7 | 18.7 | 46.2 | 84.7 | 119.5 | 38.4 |
| 26.5 to 27.6 | 0.4 | 1.7 | 4.4 | 10.9 | 15.3 | 4.6 |
| 28.6 to 29.6 | 1.5 | 7.2 | 20.0 | 33.5 | 55.0 | 17.6 |
| 29.6 to 30.6 | 2.3 | 13.2 | 35.9 | 67.2 | 100.0 | 32.4 |
| 30.6 to 31.7 | 2.2 | 11.4 | 32.6 | 59.6 | 92.5 | 28.7 |
| 31.7 to 32.7 | 3.6 | 18.9 | 50.0 | 85.7 | 127.8 | 38.3 |
| 32.7 to 33.7 | 0.5 | 3.0 | 7.4 | 13.5 | 20.6 | 6.3 |
| 35.7 to 36.8 | 0.6 | 1.4 | 5.2 | 9.9 | 13.9 | 3.7 |
| 36.8 to 37.8 | 2.0 | 6.7 | 22.1 | 39.0 | 59.0 | 15.4 |
| 37.8 to 38.8 | 1.8 | 6.0 | 17.1 | 33.3 | 46.3 | 12.8 |
| 38.8 to 39.8 | 0.7 | 3.0 | 7.2 | 15.9 | 18.8 | 5.7 |

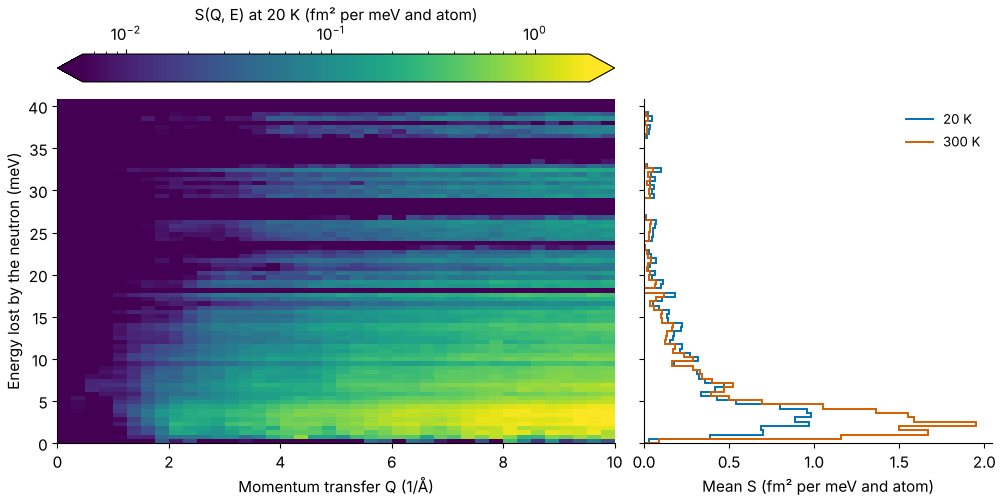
The coherent one-phonon scattering by a powder of ordering F1-131 at 20 K (left, on a logarithmic scale), and its mean over Q from 2 to 10 1/Å at two temperatures (right). The speckle comes from sampling 100 vectors in each shell of Q.

These are the peaks of the mean spectrum at 20 K. A peak is a bin, 0.51 meV wide, that stands over three combined standard errors above the dip between it and any higher one. The search starts after the first bin that lies wholly above 0.1 THz, and at most the ten highest are listed.

| Energy (meV) | THz | S (fm² per meV and atom) | Standard error of S over ten batches of directions |
| --- | --- | --- | --- |
| 2.3 | 0.56 | 0.9694 | ±0.0193 |
| 3.3 | 0.80 | 0.9817 | ±0.0064 |
| 6.9 | 1.67 | 0.4713 | ±0.0054 |
| 10.0 | 2.41 | 0.3197 | ±0.0039 |
| 14.0 | 3.39 | 0.2231 | ±0.0019 |
| 15.6 | 3.76 | 0.1497 | ±0.0013 |
| 17.6 | 4.26 | 0.1848 | ±0.0023 |
| 19.1 | 4.63 | 0.1145 | ±0.0026 |
| 26.3 | 6.36 | 0.0690 | ±0.0019 |
| 32.4 | 7.84 | 0.0995 | ±0.0017 |

## Ordering F1-833

The phonons are the learned potential's, from a supercell of 1344 atoms. In each of 40 shells of Q, 0.25 1/Å thick, 100 vectors were drawn at random. The table gives S(Q, E) in thousandths of fm² per meV and atom, averaged over ranges of Q in 1/Å. Empty rows are skipped. Below the optical modes the scattering comes from few of the vectors, and is the least sure. Warming fills the low modes, but its thermal factor also weakens every one-phonon line, so the warm spectrum can lie under the cold one at high energies.

| Energy (meV) | 20 K, Q 0 to 2 | 20 K, Q 2 to 4 | 20 K, Q 4 to 6 | 20 K, Q 6 to 8 | 20 K, Q 8 to 10 | 300 K, Q 2 to 10 |
| --- | --- | --- | --- | --- | --- | --- |
| 0.0 to 1.0 | 5.9 | 60.6 | 201.4 | 201.9 | 225.8 | 698.3 |
| 1.0 to 2.0 | 14.6 | 207.9 | 488.3 | 873.0 | 1322.8 | 1606.0 |
| 2.0 to 3.0 | 25.1 | 269.5 | 631.5 | 1209.4 | 1690.0 | 1802.7 |
| 3.0 to 4.1 | 29.8 | 262.2 | 677.3 | 1207.6 | 1709.3 | 1459.8 |
| 4.1 to 5.1 | 20.2 | 179.6 | 464.1 | 847.3 | 1214.1 | 864.7 |
| 5.1 to 6.1 | 14.9 | 108.6 | 282.0 | 501.1 | 719.5 | 472.8 |
| 6.1 to 7.1 | 17.0 | 125.2 | 302.4 | 543.2 | 777.8 | 493.4 |
| 7.1 to 8.1 | 14.1 | 99.9 | 252.7 | 424.7 | 616.2 | 378.2 |
| 8.1 to 9.1 | 11.5 | 85.5 | 208.2 | 363.9 | 516.2 | 298.4 |
| 9.1 to 10.1 | 10.3 | 73.3 | 187.0 | 316.3 | 456.8 | 237.0 |
| 10.1 to 11.2 | 9.3 | 64.7 | 159.7 | 286.4 | 422.1 | 193.1 |
| 11.2 to 12.2 | 6.7 | 48.4 | 122.5 | 207.7 | 311.0 | 136.8 |
| 12.2 to 13.2 | 4.9 | 34.9 | 94.6 | 158.1 | 231.4 | 102.5 |
| 13.2 to 14.2 | 5.6 | 45.9 | 116.1 | 206.2 | 297.5 | 127.5 |
| 14.2 to 15.2 | 6.4 | 51.3 | 125.7 | 216.0 | 325.5 | 130.5 |
| 15.2 to 16.2 | 4.7 | 39.5 | 95.0 | 170.1 | 248.7 | 96.5 |
| 16.2 to 17.3 | 4.6 | 35.3 | 89.7 | 157.8 | 231.6 | 84.4 |
| 17.3 to 18.3 | 2.9 | 22.4 | 57.7 | 98.2 | 140.8 | 52.6 |
| 18.3 to 19.3 | 6.7 | 46.1 | 112.4 | 193.2 | 283.3 | 93.1 |
| 20.3 to 21.3 | 0.7 | 3.6 | 10.1 | 17.9 | 26.5 | 9.2 |
| 21.3 to 22.3 | 4.0 | 26.6 | 64.6 | 116.6 | 186.5 | 61.7 |
| 22.3 to 23.3 | 2.0 | 12.7 | 32.2 | 56.1 | 88.0 | 29.4 |
| 23.3 to 24.4 | 0.4 | 1.5 | 4.9 | 8.9 | 13.4 | 4.4 |
| 24.4 to 25.4 | 1.7 | 7.6 | 20.5 | 42.9 | 62.3 | 20.2 |
| 25.4 to 26.4 | 2.0 | 9.0 | 23.4 | 45.2 | 68.8 | 21.8 |
| 26.4 to 27.4 | 0.1 | 0.5 | 1.2 | 2.2 | 2.9 | 1.0 |
| 28.4 to 29.4 | 1.7 | 10.5 | 24.4 | 43.3 | 66.2 | 22.3 |
| 29.4 to 30.4 | 2.7 | 13.6 | 38.2 | 69.5 | 101.7 | 33.0 |
| 30.4 to 31.5 | 2.9 | 16.6 | 43.8 | 82.8 | 122.7 | 37.4 |
| 31.5 to 32.5 | 2.8 | 13.7 | 37.6 | 66.8 | 100.8 | 30.6 |
| 32.5 to 33.5 | 1.8 | 8.6 | 23.9 | 42.3 | 60.5 | 18.6 |
| 33.5 to 34.5 | 0.1 | 0.4 | 1.8 | 2.2 | 4.2 | 1.2 |
| 35.5 to 36.5 | 1.2 | 4.4 | 12.6 | 25.2 | 36.1 | 9.6 |
| 36.5 to 37.5 | 1.2 | 4.9 | 14.5 | 23.8 | 35.8 | 9.8 |
| 37.5 to 38.6 | 0.6 | 2.0 | 6.3 | 10.8 | 19.2 | 4.7 |
| 38.6 to 39.6 | 1.8 | 6.0 | 19.0 | 39.8 | 45.5 | 14.2 |

These are the peaks of the mean spectrum at 20 K. A peak is a bin, 0.51 meV wide, that stands over three combined standard errors above the dip between it and any higher one. The search starts after the first bin that lies wholly above 0.1 THz, and at most the ten highest are listed.

| Energy (meV) | THz | S (fm² per meV and atom) | Standard error of S over ten batches of directions |
| --- | --- | --- | --- |
| 2.8 | 0.67 | 0.9886 | ±0.0124 |
| 6.8 | 1.66 | 0.4433 | ±0.0046 |
| 9.9 | 2.39 | 0.3247 | ±0.0040 |
| 14.5 | 3.50 | 0.2244 | ±0.0020 |
| 15.5 | 3.74 | 0.1865 | ±0.0024 |
| 16.5 | 3.99 | 0.1512 | ±0.0031 |
| 18.5 | 4.48 | 0.1962 | ±0.0015 |
| 22.1 | 5.34 | 0.1037 | ±0.0020 |
| 29.7 | 7.18 | 0.0871 | ±0.0017 |
| 30.7 | 7.42 | 0.0895 | ±0.0025 |

## Ordering F1-1

The phonons are the learned potential's, from a supercell of 1344 atoms. In each of 40 shells of Q, 0.25 1/Å thick, 100 vectors were drawn at random. The table gives S(Q, E) in thousandths of fm² per meV and atom, averaged over ranges of Q in 1/Å. Empty rows are skipped. Below the optical modes the scattering comes from few of the vectors, and is the least sure. Warming fills the low modes, but its thermal factor also weakens every one-phonon line, so the warm spectrum can lie under the cold one at high energies.

| Energy (meV) | 20 K, Q 0 to 2 | 20 K, Q 2 to 4 | 20 K, Q 4 to 6 | 20 K, Q 6 to 8 | 20 K, Q 8 to 10 | 300 K, Q 2 to 10 |
| --- | --- | --- | --- | --- | --- | --- |
| 0.0 to 1.0 | 5.5 | 68.9 | 115.2 | 264.8 | 420.1 | 614.4 |
| 1.0 to 2.0 | 14.3 | 182.2 | 469.0 | 771.5 | 1108.1 | 1461.0 |
| 2.0 to 3.0 | 18.6 | 230.9 | 588.7 | 1026.3 | 1543.6 | 1638.7 |
| 3.0 to 4.0 | 29.0 | 260.1 | 678.4 | 1185.5 | 1775.6 | 1495.3 |
| 4.0 to 5.0 | 21.1 | 183.4 | 473.6 | 844.3 | 1238.2 | 904.2 |
| 5.0 to 6.0 | 14.0 | 105.5 | 267.8 | 479.7 | 698.0 | 462.3 |
| 6.0 to 7.0 | 17.8 | 125.0 | 315.9 | 536.0 | 765.3 | 499.0 |
| 7.0 to 8.0 | 15.6 | 118.1 | 274.7 | 474.9 | 691.8 | 440.7 |
| 8.0 to 9.1 | 13.0 | 93.3 | 230.2 | 404.7 | 576.6 | 336.3 |
| 9.1 to 10.1 | 6.4 | 49.1 | 118.3 | 200.6 | 290.1 | 157.7 |
| 10.1 to 11.1 | 12.1 | 84.7 | 204.8 | 366.5 | 542.5 | 256.2 |
| 11.1 to 12.1 | 6.7 | 47.1 | 118.0 | 203.3 | 283.3 | 135.7 |
| 12.1 to 13.1 | 3.9 | 25.5 | 68.4 | 122.9 | 177.2 | 74.8 |
| 13.1 to 14.1 | 7.0 | 59.1 | 146.7 | 269.8 | 395.7 | 171.4 |
| 14.1 to 15.1 | 9.4 | 76.1 | 193.2 | 335.9 | 487.3 | 200.4 |
| 15.1 to 16.1 | 4.8 | 38.2 | 99.0 | 173.7 | 251.0 | 99.7 |
| 16.1 to 17.1 | 2.0 | 14.6 | 37.5 | 63.9 | 98.1 | 36.4 |
| 17.1 to 18.1 | 4.3 | 28.7 | 67.6 | 127.9 | 177.4 | 63.6 |
| 18.1 to 19.1 | 4.6 | 27.0 | 69.7 | 120.9 | 168.5 | 58.8 |
| 20.1 to 21.1 | 2.5 | 23.3 | 58.2 | 88.6 | 148.7 | 53.4 |
| 21.1 to 22.1 | 4.1 | 27.3 | 67.1 | 131.8 | 198.4 | 69.4 |
| 22.1 to 23.1 | 0.2 | 1.4 | 3.3 | 6.2 | 9.0 | 3.3 |
| 24.1 to 25.2 | 2.2 | 9.7 | 28.0 | 54.9 | 75.6 | 26.0 |
| 25.2 to 26.2 | 4.4 | 29.1 | 74.7 | 131.3 | 201.3 | 67.2 |
| 26.2 to 27.2 | 1.7 | 8.4 | 23.0 | 39.9 | 65.2 | 20.1 |
| 27.2 to 28.2 | 0.0 | 0.0 | 0.1 | 0.4 | 0.0 | 0.1 |
| 29.2 to 30.2 | 3.1 | 16.9 | 45.2 | 86.8 | 130.9 | 42.3 |
| 30.2 to 31.2 | 1.1 | 7.3 | 17.0 | 29.8 | 49.1 | 15.7 |
| 34.2 to 35.2 | 0.5 | 1.8 | 5.4 | 12.2 | 18.5 | 4.9 |
| 35.2 to 36.2 | 1.8 | 7.4 | 22.9 | 36.3 | 56.1 | 16.5 |
| 36.2 to 37.2 | 2.6 | 9.7 | 27.8 | 54.7 | 73.4 | 22.0 |
| 37.2 to 38.2 | 3.4 | 12.4 | 37.0 | 69.5 | 94.8 | 27.5 |
| 38.2 to 39.2 | 1.2 | 4.8 | 14.1 | 26.7 | 32.6 | 10.2 |

These are the peaks of the mean spectrum at 20 K. A peak is a bin, 0.50 meV wide, that stands over three combined standard errors above the dip between it and any higher one. The search starts after the first bin that lies wholly above 0.1 THz, and at most the ten highest are listed.

| Energy (meV) | THz | S (fm² per meV and atom) | Standard error of S over ten batches of directions |
| --- | --- | --- | --- |
| 2.8 | 0.67 | 0.9264 | ±0.0176 |
| 3.8 | 0.91 | 1.1416 | ±0.0100 |
| 6.8 | 1.64 | 0.4865 | ±0.0049 |
| 7.8 | 1.89 | 0.4221 | ±0.0062 |
| 10.3 | 2.49 | 0.3446 | ±0.0028 |
| 14.8 | 3.59 | 0.3111 | ±0.0035 |
| 17.9 | 4.32 | 0.1184 | ±0.0029 |
| 18.9 | 4.56 | 0.1280 | ±0.0028 |
| 20.9 | 5.05 | 0.1594 | ±0.0037 |
| 21.9 | 5.29 | 0.1255 | ±0.0024 |

## Limits

As a test, six supercells were drawn from the harmonic phonons' own distribution of displacements, with zero-point motion. This is the rms force that the harmonic constants miss in them, as a share of the whole, at the first of 100, 300 and 600 K where it passes 40%. The test's supercell is smaller than the phonons', and has harmonic constants of its own. A large share need not shift an element's mean frequency much.

| T (K) | All atoms of ordering F1-131 | Br | Sc | Fe | Cl | Tl |
| --- | --- | --- | --- | --- | --- | --- |
| 300 | 41% | 38% | 32% | 38% | 45% | 51% |

| T (K) | All atoms of ordering F1-833 | Cl | Sc | Fe | Br | Tl |
| --- | --- | --- | --- | --- | --- | --- |
| 300 | 60% | 31% | 28% | 39% | 60% | 76% |

| T (K) | All atoms of ordering F1-1 | Cl | Sc | Fe | Br | Tl |
| --- | --- | --- | --- | --- | --- | --- |
| 300 | 37% | 31% | 26% | 36% | 36% | 45% |
| 600 | 54% | 43% | 34% | 55% | 55% | 62% |

The bars cover the sampling alone. Incoherent scattering, absorption, scattering by several phonons and the modes' widths are left out, as is which Q and E an instrument can reach. In ordering F1-131 41% of the rms force at 300 K isn't harmonic, so its values at that temperature and above are rough. In ordering F1-833 60% of the rms force at 300 K isn't harmonic, so its values at that temperature and above are rough. In ordering F1-1 54% of the rms force at 600 K isn't harmonic, so its values at that temperature and above are rough. For Tl in ordering F1-1 45% of the rms force isn't harmonic at 300 K, so that element's motion is rough from there. No separate long-range electric term is added to the phonons, so the splitting of longitudinal from transverse optical modes is missing at Γ and rough near it. The potential has no spins, and magnetic scattering is left out.
